# The electronic properties of each polymorph of Sr2SnB12O21

The nominal charges in Sr2SnB12O21 are Sr +2, Sn +2, B +3 and O -2. A search with a learned interatomic potential found its low states, of which a few were chosen to stand for the rest. The states were relaxed in DFT (VASP 6.6.1, r²SCAN+rVV10, PAW, a cutoff of 600 eV, no spin-orbit coupling and no U), keeping their symmetry. They were picked by the potential's energies, as the lowest states of the close polymorphs and of some unlike ones, with samples of the orderings, so some low states are left out. The relaxations used a coarser k-mesh than the final energies and bands. A structure is given by its space group, its conventional cell in Å and degrees, and one atom of each site, with its Wyckoff position and fractional coordinates. Wave vectors and meshes refer to the primitive cell that was calculated, which isn't always the one printed. An atom's neighbours are those within 1.2 times the distance of its nearest, with each distance scaled by the two atoms' covalent radii, and any within the sum of those radii.

The states, with their space group (at a looser tolerance than in the listed structures), their energy in meV per atom above the lowest in DFT and in the learned potential, their volume in Å³/atom, and their r²SCAN+rVV10 gap in eV:
F1-1 (one ordering of polymorph F1), P1: 0.0, 0.0, 8.42, 5.08 (7.32 in the hybrid)
F1-SQS (a special quasirandom structure of polymorph F1), P1: 0.0, 0.0, 8.42, 5.07 (7.32 in the hybrid)
S5 (an ordered state), P1: +27.6, +27.9, 9.86, 4.55 (6.71 in the hybrid)
S132 (an ordered state), P1: +39.0, +39.0, 8.69, 5.21 (7.46 in the hybrid)
The hybrid's share of exact exchange is 1/ε∞. For S5 and S132 it was taken from another low structure's ε∞. Any other ordering takes its framework's.

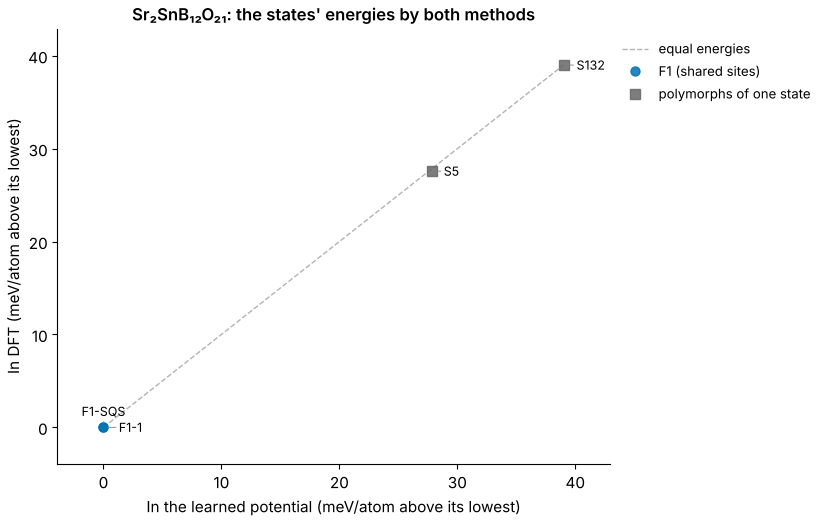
The static energies of the 4 states relaxed in r²SCAN+rVV10 against the learned potential's, by polymorph. Both put F1-1 lowest. After a common shift the two differ by 0.1 meV/atom, as a root mean square.

## Each polymorph's properties

The polymorphs' properties are for static structures, with no thermal expansion and no shift of the gap by vibrations.

Polymorph F1, from its one ordering with a weight in DFT, F1-1:
volume: 8.42 Å³/atom
r²SCAN+rVV10 gap: 5.076 eV
r²SCAN+rVV10 direct gap: 5.143 eV
gap in the hybrid: 7.322 eV
mean inverse hole mass: 0.16 per electron mass
mean inverse electron mass: 0.61 per electron mass
framework's ε∞: 3.29

Polymorph S5, which is taken as one ordered structure:
volume: 9.86 Å³/atom
r²SCAN+rVV10 gap: 4.546 eV
r²SCAN+rVV10 direct gap: 4.660 eV
gap in the hybrid: 6.712 eV
mean inverse hole mass: 0.33 per electron mass
mean inverse electron mass: 0.39 per electron mass

Polymorph S132, which is taken as one ordered structure:
volume: 8.69 Å³/atom
r²SCAN+rVV10 gap: 5.211 eV
r²SCAN+rVV10 direct gap: 5.511 eV
gap in the hybrid: 7.465 eV
mean inverse hole mass: 0.30 per electron mass
mean inverse electron mass: 0.50 per electron mass

The mean density of states of polymorph F1 at 300 K, per eV and atom, every 0.2 eV from -8 eV, with each ordering's valence top or Fermi level at 0:
0.37 0.33 0.31 0.36 0.32 0.24 0.36 0.34 0.31 0.29 0.35 0.46 0.40 0.23 0.12 0.22 0.24 0.24 0.25 0.31 0.44 0.40 0.36 0.41 0.41 0.44 0.53 0.70 0.76 0.71 0.68 0.59 0.60 0.61 0.54 0.21 0.01 0.00 0.01 0.12 0.13 0.01 0.00 0.00 0.00 0.00 0.00 0.00 0.00 0.00 0.00 0.00 0.00 0.00 0.00 0.00 0.00 0.00 0.00 0.00 0.00 0.00 0.00 0.00 0.00 0.01 0.09 0.14 0.03 0.04 0.19 0.09 0.14 0.08 0.01 0.00 0.05 0.19 0.23 0.26 0.26 0.27 0.30 0.17 0.30 0.41 0.37 0.21 0.38 0.51 0.47 0.29 0.25 0.29 0.33 0.33 0.29 0.35 0.40 0.41 0.43 0.43 0.40 0.36 0.35 0.32 0.24

The mean density of states of polymorph F1 at 900 K, per eV and atom, every 0.2 eV from -8 eV, with each ordering's valence top or Fermi level at 0:
0.37 0.33 0.31 0.36 0.32 0.24 0.36 0.34 0.31 0.29 0.35 0.46 0.40 0.23 0.12 0.22 0.24 0.24 0.25 0.31 0.44 0.40 0.36 0.41 0.41 0.44 0.53 0.70 0.76 0.71 0.68 0.59 0.60 0.61 0.54 0.21 0.01 0.00 0.01 0.12 0.13 0.01 0.00 0.00 0.00 0.00 0.00 0.00 0.00 0.00 0.00 0.00 0.00 0.00 0.00 0.00 0.00 0.00 0.00 0.00 0.00 0.00 0.00 0.00 0.00 0.01 0.09 0.14 0.03 0.04 0.19 0.09 0.14 0.08 0.01 0.00 0.05 0.19 0.23 0.26 0.26 0.27 0.30 0.17 0.30 0.41 0.37 0.21 0.38 0.51 0.47 0.29 0.25 0.29 0.33 0.33 0.29 0.35 0.40 0.41 0.43 0.43 0.40 0.36 0.35 0.32 0.24

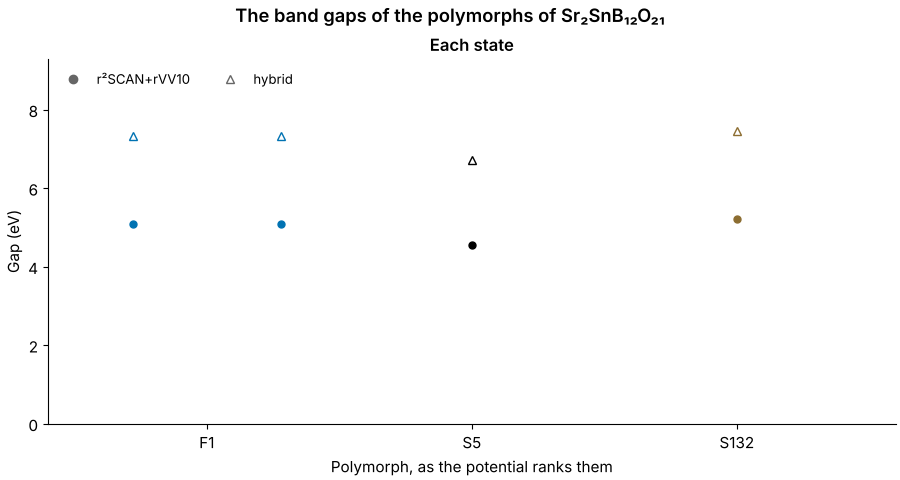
The gaps of each polymorph's states that have DFT, with the hybrid's as triangles; in r²SCAN+rVV10 F1 has 5.07 to 5.08 eV, counting the cell that began quasirandom.

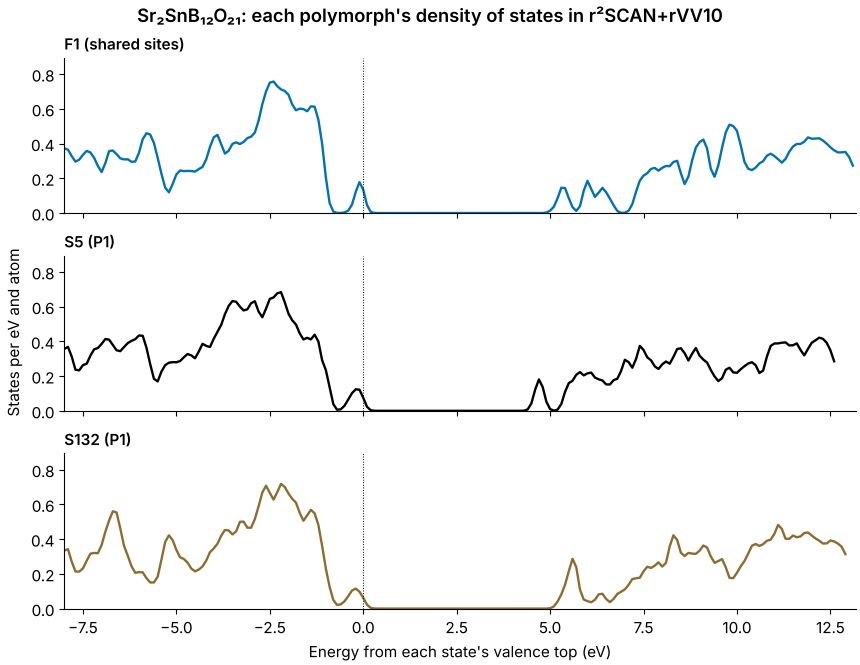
The density of states of F1, S5 and S132. Each state's valence top is put at 0, and each is smeared by 0.1 eV.
